# The orderings of Zn5Fe5Co5Br24O3 on framework F2

The nominal charges in Zn5Fe5Co5Br24O3 are Zn +2, Fe +2, Co +2, Br -1 and O -2. This lists ways in which its elements can be arranged on one framework, each relaxed, atoms and cell together. These energies come from a learned interatomic potential, not from DFT, and are for static structures at zero pressure.

Framework F2 was taken from state S185. In its cell of 42 atoms, Fe, Co and Zn share sites, which gives 756756 arrangements. With the shared sites taken as alike it has space group P1, and 1 symmetry operations map the cell on itself. 1904 distinct ones were relaxed. A lattice cluster expansion proposed most of them, by importance sampling, but every energy is the potential's own. In 7 the atoms left the framework as they relaxed.

The mean cell, in Å and degrees: a 6.433, b 6.465, c 27.823, α 84.4, β 86.5, γ 60.4
Its other atoms, in fractional coordinates:
Br 0.761 0.461 0.226
Br 0.066 0.922 0.778
Br 0.739 0.961 0.672
Br 0.752 0.088 0.331
Br 0.743 0.338 0.554
Br 0.084 0.045 0.449
Br 0.063 0.192 0.942
Br 0.116 0.158 0.078
Br 0.426 0.130 0.225
Br 0.733 0.588 0.778
Br 0.405 0.629 0.672
Br 0.420 0.755 0.331
Br 0.410 0.004 0.554
Br 0.750 0.711 0.449
Br 0.745 0.860 0.893
Br 0.778 0.832 0.114
Br 0.094 0.797 0.226
Br 0.397 0.254 0.778
Br 0.073 0.296 0.672
Br 0.086 0.423 0.331
Br 0.077 0.671 0.554
Br 0.417 0.379 0.449
Br 0.393 0.542 0.890
Br 0.441 0.525 0.107
O 0.055 0.688 0.005
O 0.595 0.712 0.001
O 0.540 0.231 0.001
The shared sites:
1 0.736 0.275 0.725
2 0.747 0.025 0.502
3 0.413 0.691 0.502
4 0.282 0.776 0.028
5 0.080 0.358 0.502
6 0.090 0.109 0.279
7 0.402 0.942 0.725
8 0.757 0.776 0.278
9 0.069 0.608 0.725
10 0.423 0.442 0.278
11 0.752 0.938 0.975
12 0.496 0.186 0.068
13 0.251 0.424 0.965
14 0.846 0.579 0.049
15 0.668 0.559 0.941

Each line gives the elements on the shared sites in that order, the space group before relaxing if it isn't P1, the number of arrangements that symmetry makes the same as this one, the relaxed volume in Å³/atom, and the energy in meV per atom above the lowest state of Zn5Fe5Co5Br24O3 that the search found. These are the 100 lowest of the 1904, in no order.

Co Co Co Zn Co Fe Fe Fe Fe Co Fe Zn Zn Zn Zn, ×1, 23.87, +1.7
Fe Co Fe Fe Fe Co Co Co Fe Co Zn Zn Zn Zn Zn, ×1, 23.86, +1.5
Fe Fe Co Fe Co Fe Co Co Co Fe Zn Zn Zn Zn Zn, ×1, 23.86, +1.6
Fe Co Fe Fe Co Co Co Fe Fe Co Zn Zn Zn Zn Zn, ×1, 23.85, +1.5
Fe Fe Co Fe Fe Fe Co Co Co Co Zn Zn Zn Zn Zn, ×1, 23.86, +1.5
Fe Co Fe Fe Co Co Co Co Fe Fe Zn Zn Zn Zn Zn, ×1, 23.86, +1.5
Co Fe Fe Fe Co Fe Co Co Fe Co Zn Zn Zn Zn Zn, ×1, 23.86, +1.6
Fe Fe Fe Fe Co Fe Co Co Co Co Zn Zn Zn Zn Zn, ×1, 23.86, +1.6
Fe Co Co Fe Fe Co Co Fe Fe Co Zn Zn Zn Zn Zn, ×1, 23.86, +1.5
Fe Co Fe Fe Co Co Fe Zn Co Co Zn Zn Zn Zn Fe, ×1, 23.73, +1.7
Fe Co Co Fe Co Co Co Fe Fe Fe Zn Zn Zn Zn Zn, ×1, 23.86, +1.6
Co Fe Co Fe Co Fe Co Fe Fe Co Zn Zn Zn Zn Zn, ×1, 23.86, +1.6
Co Fe Fe Fe Fe Co Co Co Fe Co Zn Zn Zn Zn Zn, ×1, 23.86, +1.5
Co Co Zn Fe Fe Co Fe Co Fe Co Zn Zn Zn Zn Fe, ×1, 23.73, +1.7
Fe Fe Co Fe Co Co Co Fe Co Fe Zn Zn Zn Zn Zn, ×1, 23.85, +1.5
Fe Co Fe Fe Co Fe Co Co Fe Co Zn Zn Zn Zn Zn, ×1, 23.86, +1.6
Co Fe Fe Fe Co Co Co Co Fe Fe Zn Zn Zn Zn Zn, ×1, 23.86, +1.5
Co Fe Fe Fe Co Co Co Fe Fe Co Zn Zn Zn Zn Zn, ×1, 23.85, +1.5
Fe Fe Co Fe Fe Co Co Fe Co Co Zn Zn Zn Zn Zn, ×1, 23.85, +1.5
Co Co Co Fe Fe Fe Co Fe Co Fe Zn Zn Zn Zn Zn, ×1, 23.87, +1.7
Co Fe Co Fe Fe Co Co Fe Fe Co Zn Zn Zn Zn Zn, ×1, 23.85, +1.5
Fe Fe Fe Fe Co Co Co Fe Co Co Zn Zn Zn Zn Zn, ×1, 23.85, +1.5
Fe Fe Fe Fe Co Co Co Co Co Fe Zn Zn Zn Zn Zn, ×1, 23.86, +1.5
Fe Co Co Fe Fe Fe Co Co Fe Co Zn Zn Zn Zn Zn, ×1, 23.86, +1.6
Co Fe Co Fe Fe Co Co Co Fe Fe Zn Zn Zn Zn Zn, ×1, 23.86, +1.5
Co Co Fe Fe Fe Fe Co Fe Co Co Zn Zn Zn Zn Zn, ×1, 23.86, +1.6
Fe Co Co Fe Co Fe Co Fe Fe Co Zn Zn Zn Zn Zn, ×1, 23.86, +1.6
Co Fe Co Fe Co Co Co Fe Fe Fe Zn Zn Zn Zn Zn, ×1, 23.86, +1.5
Fe Co Co Fe Co Fe Co Co Fe Fe Zn Zn Zn Zn Zn, ×1, 23.87, +1.6
Fe Fe Fe Fe Fe Co Co Co Co Co Zn Zn Zn Zn Zn, ×1, 23.87, +1.5
Co Fe Fe Fe Co Co Co Fe Co Fe Zn Zn Zn Zn Zn, ×1, 23.86, +1.5
Co Co Co Fe Fe Fe Co Fe Fe Co Zn Zn Zn Zn Zn, ×1, 23.86, +1.6
Fe Fe Co Fe Fe Co Co Co Fe Co Zn Zn Zn Zn Zn, ×1, 23.86, +1.5
Fe Co Fe Fe Co Fe Co Co Co Fe Zn Zn Zn Zn Zn, ×1, 23.87, +1.6
Fe Fe Co Fe Co Co Co Fe Fe Co Zn Zn Zn Zn Zn, ×1, 23.85, +1.5
Co Fe Co Fe Co Co Fe Zn Fe Co Zn Zn Zn Zn Fe, ×1, 23.73, +1.7
Fe Zn Co Fe Fe Co Co Co Fe Co Zn Zn Zn Zn Fe, ×1, 23.73, +1.7
Co Fe Fe Fe Fe Co Co Fe Co Co Zn Zn Zn Zn Zn, ×1, 23.85, +1.5
Fe Fe Co Fe Co Co Co Co Fe Fe Zn Zn Zn Zn Zn, ×1, 23.86, +1.5
Co Co Fe Fe Fe Fe Co Co Fe Co Zn Zn Zn Zn Zn, ×1, 23.86, +1.6
Fe Co Co Fe Co Fe Co Fe Co Fe Zn Zn Zn Zn Zn, ×1, 23.87, +1.7
Fe Fe Fe Fe Co Co Co Co Fe Co Zn Zn Zn Zn Zn, ×1, 23.86, +1.5
Co Co Fe Fe Co Fe Co Fe Fe Co Zn Zn Zn Zn Zn, ×1, 23.86, +1.6
Co Fe Fe Fe Co Fe Co Co Co Fe Zn Zn Zn Zn Zn, ×1, 23.87, +1.6
Co Fe Fe Fe Co Fe Co Fe Co Co Zn Zn Zn Zn Zn, ×1, 23.86, +1.6
Fe Co Fe Fe Fe Co Co Co Co Fe Zn Zn Zn Zn Zn, ×1, 23.86, +1.5
Fe Fe Co Fe Co Fe Co Co Fe Co Zn Zn Zn Zn Zn, ×1, 23.86, +1.6
Co Co Fe Fe Fe Co Co Fe Fe Co Zn Zn Zn Zn Zn, ×1, 23.85, +1.5
Co Fe Co Fe Co Fe Co Fe Co Fe Zn Zn Zn Zn Zn, ×1, 23.87, +1.7
Co Fe Co Fe Fe Fe Co Fe Co Co Zn Zn Zn Zn Zn, ×1, 23.86, +1.6
Co Co Fe Fe Co Co Co Fe Fe Fe Zn Zn Zn Zn Zn, ×1, 23.86, +1.6
Co Fe Co Fe Fe Co Fe Fe Co Co Zn Zn Zn Zn Zn, ×1, 23.86, +1.5
Co Co Fe Fe Co Fe Fe Co Fe Co Zn Zn Zn Zn Zn, ×1, 23.87, +1.6
Fe Co Co Fe Fe Fe Fe Co Co Co Zn Zn Zn Zn Zn, ×1, 23.86, +1.6
Co Fe Co Fe Fe Co Fe Co Co Fe Zn Zn Zn Zn Zn, ×1, 23.86, +1.5
Co Fe Co Zn Co Fe Co Fe Fe Co Fe Zn Zn Zn Zn, ×1, 23.87, +1.6
Co Fe Co Fe Co Co Fe Fe Co Fe Zn Zn Zn Zn Zn, ×1, 23.85, +1.5
Fe Co Co Fe Co Fe Fe Co Co Fe Zn Zn Zn Zn Zn, ×1, 23.87, +1.7
Co Fe Fe Fe Fe Co Fe Co Co Co Zn Zn Zn Zn Zn, ×1, 23.86, +1.5
Fe Fe Co Fe Co Co Fe Co Fe Co Zn Zn Zn Zn Zn, ×1, 23.86, +1.6
Co Co Co Fe Co Fe Fe Co Fe Fe Zn Zn Zn Zn Zn, ×1, 23.87, +1.7
Co Fe Fe Fe Zn Co Co Co Fe Co Zn Zn Zn Zn Fe, ×1, 23.73, +1.7
Co Co Co Fe Fe Fe Fe Co Fe Co Zn Zn Zn Zn Zn, ×1, 23.87, +1.6
Co Fe Fe Fe Co Co Fe Fe Co Co Zn Zn Zn Zn Zn, ×1, 23.85, +1.5
Co Co Fe Fe Co Co Fe Co Fe Fe Zn Zn Zn Zn Zn, ×1, 23.86, +1.6
Fe Co Co Fe Fe Co Fe Co Co Fe Zn Zn Zn Zn Zn, ×1, 23.86, +1.5
Co Co Fe Fe Co Co Fe Fe Fe Co Zn Zn Zn Zn Zn, ×1, 23.86, +1.5
Co Fe Co Fe Co Fe Fe Co Co Fe Zn Zn Zn Zn Zn, ×1, 23.87, +1.6
Co Co Fe Fe Fe Co Fe Co Fe Co Zn Zn Zn Zn Zn, ×1, 23.86, +1.5
Co Co Co Fe Co Co Fe Fe Fe Fe Zn Zn Zn Zn Zn, ×1, 23.86, +1.6
Fe Co Fe Fe Zn Co Co Co Fe Co Zn Zn Zn Zn Fe, ×1, 23.73, +1.7
Fe Co Fe Fe Fe Co Fe Co Co Co Zn Zn Zn Zn Zn, ×1, 23.86, +1.5
Fe Co Co Fe Fe Co Co Zn Fe Co Zn Zn Zn Zn Fe, ×1, 23.72, +1.7
Fe Co Fe Fe Co Co Fe Fe Co Co Zn Zn Zn Zn Zn, ×1, 23.86, +1.5
Co Co Co Fe Fe Co Fe Fe Fe Co Zn Zn Zn Zn Zn, ×1, 23.86, +1.5
Co Co Co Fe Fe Co Fe Co Fe Fe Zn Zn Zn Zn Zn, ×1, 23.86, +1.6
Fe Co Fe Fe Co Co Fe Co Co Fe Zn Zn Zn Zn Zn, ×1, 23.86, +1.6
Co Fe Fe Fe Co Fe Fe Co Co Co Zn Zn Zn Zn Zn, ×1, 23.86, +1.6
Co Co Fe Fe Fe Co Fe Fe Co Co Zn Zn Zn Zn Zn, ×1, 23.85, +1.5
Fe Co Co Fe Co Co Fe Fe Fe Co Zn Zn Zn Zn Zn, ×1, 23.86, +1.6
Fe Co Co Fe Co Co Fe Co Fe Fe Zn Zn Zn Zn Zn, ×1, 23.86, +1.7
Co Co Fe Fe Fe Co Fe Co Co Fe Zn Zn Zn Zn Zn, ×1, 23.86, +1.5
Co Co Fe Fe Co Co Fe Fe Co Fe Zn Zn Zn Zn Zn, ×1, 23.86, +1.5
Fe Co Co Fe Fe Co Fe Co Fe Co Zn Zn Zn Zn Zn, ×1, 23.86, +1.6
Fe Co Fe Fe Co Co Fe Co Fe Co Zn Zn Zn Zn Zn, ×1, 23.86, +1.6
Co Co Co Fe Fe Co Fe Fe Co Fe Zn Zn Zn Zn Zn, ×1, 23.85, +1.5
Fe Fe Co Fe Co Fe Fe Co Co Co Zn Zn Zn Zn Zn, ×1, 23.86, +1.6
Co Fe Co Fe Co Co Fe Co Fe Fe Zn Zn Zn Zn Zn, ×1, 23.86, +1.5
Fe Co Co Fe Co Fe Fe Co Fe Co Zn Zn Zn Zn Zn, ×1, 23.87, +1.7
Co Zn Co Fe Fe Co Fe Co Fe Co Zn Zn Zn Zn Fe, ×1, 23.73, +1.7
Co Fe Co Fe Co Co Fe Fe Fe Co Zn Zn Zn Zn Zn, ×1, 23.85, +1.5
Co Co Fe Fe Co Fe Fe Co Co Fe Zn Zn Zn Zn Zn, ×1, 23.87, +1.6
Fe Fe Fe Fe Co Co Fe Co Co Co Zn Zn Zn Zn Zn, ×1, 23.85, +1.5
Co Fe Co Fe Fe Co Fe Co Fe Co Zn Zn Zn Zn Zn, ×1, 23.86, +1.5
Co Co Fe Fe Co Fe Fe Fe Co Co Zn Zn Zn Zn Zn, ×1, 23.86, +1.6
Fe Fe Co Fe Fe Co Fe Co Co Co Zn Zn Zn Zn Zn, ×1, 23.86, +1.5
Co Fe Fe Fe Co Co Fe Co Fe Co Zn Zn Zn Zn Zn, ×1, 23.86, +1.5
Fe Fe Co Fe Co Co Fe Fe Co Co Zn Zn Zn Zn Zn, ×1, 23.86, +1.5
Fe Zn Co Fe Fe Co Fe Co Co Co Zn Zn Zn Zn Fe, ×1, 23.73, +1.7
Fe Fe Co Fe Co Co Fe Co Co Fe Zn Zn Zn Zn Zn, ×1, 23.86, +1.6

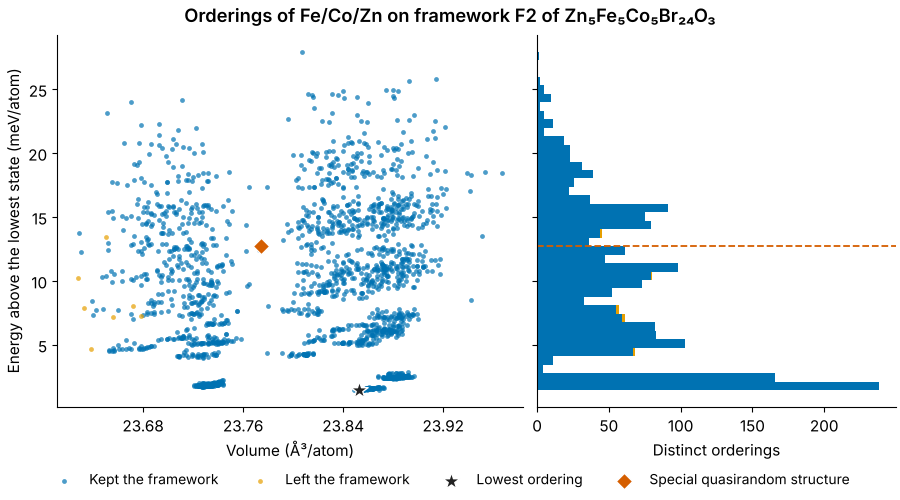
A sample of 1,904 orderings of Fe/Co/Zn in the 42-atom cell of framework F2, weighted towards low energies, lies from +1.5 to +27.9 meV/atom once relaxed. The special quasirandom structure lies at +12.7. In 7 the atoms left the framework.
